# The orderings of Na3Li3In3Ga3Cu4C4 on framework F1

The nominal charges in Na3Li3In3Ga3Cu4C4 are Na +1, Li +1, In +1, Ga +1, Cu +1 and C -4. This lists ways in which its elements can be arranged on one framework, each relaxed, atoms and cell together. These energies come from a learned interatomic potential, not from DFT, and are for static structures at zero pressure.

Framework F1 was taken from state S5. In its cell of 60 atoms, Li, Na, Ga and In share sites, which gives 21452752266265320000 arrangements. With the shared sites taken as alike it has space group P1, and 1 symmetry operations map the cell on itself. 4061 distinct ones were relaxed. A lattice cluster expansion proposed most of them, by importance sampling, but every energy is the potential's own. In 2859 the atoms left the framework as they relaxed. Most random orderings don't keep this framework.

The mean cell, in Å and degrees: a 6.371, b 9.387, c 17.591, α 92.2, β 97.5, γ 102.2
Its other atoms, in fractional coordinates:
Cu 0.678 0.569 0.869
Cu 0.049 0.494 0.995
Cu 0.026 0.747 0.952
Cu 0.021 0.263 0.876
Cu 0.362 0.165 0.914
Cu 0.374 0.425 0.948
Cu 0.776 0.112 0.099
Cu 0.326 0.896 0.882
Cu 0.680 0.824 0.908
Cu 0.703 0.085 0.953
Cu 0.089 0.540 0.855
Cu 0.723 0.600 0.019
C 0.398 0.539 0.475
C 0.580 0.522 0.460
C 0.250 0.118 0.282
C 0.321 0.209 0.338
C 0.751 0.145 0.456
C 0.928 0.237 0.459
C 0.659 0.780 0.286
C 0.558 0.814 0.338
C 0.220 0.904 0.461
C 0.056 0.801 0.457
C 0.049 0.542 0.312
C 0.873 0.453 0.314
The shared sites:
1 0.761 0.376 0.772
2 0.748 0.360 0.075
3 0.444 0.719 0.774
4 0.523 0.532 0.616
5 0.940 0.752 0.805
6 0.650 0.340 0.392
7 0.689 0.856 0.494
8 0.124 0.997 0.178
9 0.087 0.325 0.220
10 0.135 0.232 0.041
11 0.710 0.342 0.923
12 0.418 0.509 0.112
13 0.565 0.259 0.222
14 0.019 0.003 0.917
15 0.332 0.387 0.799
16 0.040 0.556 0.690
17 0.002 0.530 0.507
18 0.423 0.226 0.679
19 0.881 0.205 0.610
20 0.343 0.189 0.498
21 0.586 0.852 0.173
22 0.454 0.008 0.387
23 0.373 0.984 0.043
24 0.812 0.879 0.048
25 0.951 0.005 0.362
26 0.628 0.061 0.796
27 0.132 0.068 0.767
28 0.248 0.882 0.610
29 0.768 0.866 0.673
30 0.170 0.373 0.395
31 0.285 0.697 0.400
32 0.812 0.633 0.226
33 0.790 0.649 0.384
34 0.385 0.685 0.970
35 0.110 0.712 0.110
36 0.312 0.654 0.255

Each line gives the elements on the shared sites in that order, the space group before relaxing if it isn't P1, the number of arrangements that symmetry makes the same as this one, the relaxed volume in Å³/atom, and the energy in meV per atom above the lowest state of Na3Li3In3Ga3Cu4C4 that the search found. These are the 100 lowest of the 4061, in no order.

Ga In Ga Na Ga Li Na Li Na In Ga Ga Na Ga In In Na Ga Na Na Li Li In Ga Na In In Na In Li Li Li Li Ga In Li, ×1, 16.95, +3.0
Ga In Ga Na In Li Na Li Na Ga Ga In Li Ga Ga In Na Ga Na Na Na Li In Ga Na In In Na In Li Li Li Li Ga In Li, ×1, 16.91, +3.0, left the framework
Ga In In Na Ga Li Na Li Na In Ga In Na Ga In Ga Na Ga Na Na Li Li In Ga Na In In Na In Li Li Li Li Ga Ga Li, ×1, 16.93, +3.3
Ga In Ga Na In Li Na Li Na In Ga Ga Li Ga Ga In Na In Na Na Na Li In Ga Na In In Na In Li Li Li Li Ga Ga Li, ×1, 16.88, +3.2, left the framework
In In Ga Na Ga Li Na Li Na In Ga In Na Ga Ga In Na In Na Na Li Li In Ga Na In Ga Na In Li Li Li Li Ga Ga Li, ×1, 16.94, +3.0
Ga Ga Ga Na In Li Na Li Na In Ga In Li Ga Ga In Na In Na Na Li Li In Ga Na In Ga Na In Li Li Na Li Ga In Li, ×1, 16.91, +2.9, left the framework
Ga Ga Ga Na Ga Li Na Li Li In Ga In Na Ga In In Na In Na Na Na Li In Ga Na In In Na In Li Li Li Li Ga Ga Li, ×1, 16.95, +2.8
Ga Ga In Na Ga Li Na Li Na Ga Ga In Li Ga In In Na Ga Na Na Na Li In Ga Na In In Na In Li Li Li Li Ga In Li, ×1, 16.90, +2.6, left the framework
Ga In Ga Na Ga Li Na Li Na In Ga In Li Ga In In Na Ga Na Na Na Li Ga Ga Na In In Na In Li Li Li Li Ga In Li, ×1, 16.91, +2.4, left the framework
Ga In In Na In Li Na Li Na In Ga In Li Ga Ga In Na Ga Na Na Na Li Ga Ga Na In In Na Ga Li Li Li Li Ga In Li, ×1, 16.89, +3.1, left the framework
Ga Ga Ga Na In Li Na Li Na Ga Ga In Li Ga Ga In Na In Na Na Na Li In Ga Na In In Na In Li Li Li Li Ga In Li, ×1, 16.87, +2.2
Ga Ga In Na In Li Na Li Na In Ga Ga Li Ga Ga In Na In Na Na Na Li In Ga Na In Ga Na In Li Li Li Li Ga In Li, ×1, 16.89, +3.1, left the framework
Ga Ga In Na Ga Li Na Li Na In Ga In Na Ga In Ga Na In Na Na Li Li In Ga Na In In Na In Li Li Li Li Ga Ga Li, ×1, 16.92, +2.6
Ga Ga In Na Ga Li Na Li Na Ga Ga In Na Ga In In Na Ga Na Na Li Li In Ga Na In In Na In Li Li Li Li Ga In Li, ×1, 16.95, +2.5
Ga In Ga Na Ga Li Na Li Na Ga Ga In Li Ga Ga In Na In Na Na Na Li In Ga Na In In Na In Li Li Li Li Ga In Li, ×1, 16.90, +2.9, left the framework
Ga In In Na Ga Li Na Li Na In Ga In Li Ga Ga In Na Ga Na Na Na Li Ga Ga Na In In Na In Li Li Li Li Ga In Li, ×1, 16.92, +2.9, left the framework
In Ga Ga Na Ga Li Na Li Na In Ga In Na Ga Ga In Na In Na Na Li Li In Ga Na In In Na In Li Li Li Li Ga Ga Li, ×1, 16.92, +1.6
Ga In Ga Na In Li Na Li Na In Ga Ga Na Ga Ga In Na In Na Na Li Li In Ga Na In In Na In Li Li Li Li Ga Ga Li, ×1, 16.92, +2.9
Ga In In Na Ga Li Na Li Na In Ga In Li Ga In In Na Ga Na Na Na Li Ga Ga Na In In Na In Li Li Li Li Ga Ga Li, ×1, 16.90, +2.8, left the framework
Ga In Ga Na Ga Li Na Li Na In Ga Ga Li Ga In In Na Ga Na Na Na Li In Ga Na In In Na In Li Li Li Li Ga In Li, ×1, 16.89, +3.0, left the framework
Ga In In Na Ga Li Na Li Na Ga Ga In Li Ga In In Na Ga Na Na Na Li In Ga Na In Ga Na In Li Li Li Li Ga In Li, ×1, 16.91, +3.1, left the framework
Ga Ga Ga Na In Li Na Li Na Ga Ga In Na Ga Ga In Na In Na Na Li Li In Ga Na In In Na In Li Li Li Li Ga In Li, ×1, 16.91, +2.3
Ga Ga In Na In Li Na Li Na In Ga In Li Ga Ga In Na In Na Na Li Li In Ga Na In Ga Na In Li Li Na Li Ga Ga Li, ×1, 16.91, +3.1, left the framework
Ga In Ga Na Ga Li Na Li Na In Ga In Li Ga Ga In Na In Na Na Li Li In Ga Na In Ga Na In Li Li Na Li Ga In Li, ×1, 16.92, +3.1, left the framework
Ga In Ga Na In Li Na Li Na Ga Ga In Li Ga Ga In Na In Na Na Na Li In Ga Na In Ga Na In Li Li Li Li Ga In Li, ×1, 16.91, +2.9, left the framework
Ga In Ga Na In Li Na Li Na In Ga In Li Ga Ga In Na In Na Na Na Li Ga Ga Na In In Na In Li Li Li Li Ga Ga Li, ×1, 16.90, +3.0, left the framework
Ga Ga Ga Na In Li Na Li Na In Ga In Na Ga Ga In Na In Na Na Li Li In Ga Na In In Na In Li Li Li Li Ga Ga Li, ×1, 16.91, +1.6
Ga Ga Ga Na Ga Li Na Li Na In Ga In Li Ga In In Na Ga Na Na Na Li In Ga Na In In Na In Li Li Li Li Ga In Li, ×1, 16.89, +1.7, left the framework
Ga In Ga Na Ga Li Na Li Na In Ga In Li Ga In In Na Ga Na Na Na Li In Ga Na In In Na Ga Li Li Li Li Ga In Li, ×1, 16.89, +2.5, left the framework
Ga In Ga Na In Li Na Li Na Ga Ga In Li Ga Ga In Na In Na Na Na Li Ga Ga Na In In Na In Li Li Li Li Ga In Li, ×1, 16.90, +2.1, left the framework
Ga In Ga Na Ga Li Na Li Na In Ga In Na Ga In In Na Ga Na Na Li Li In Ga Na In Ga Na In Li Li Li Li Ga In Li, ×1, 16.95, +2.7
Ga In Ga Na Ga Li Na Li Na In Ga In Li Ga Ga In Na In Na Na Na Li In Ga Na In In Na In Li Li Li Li Ga Ga Li, ×1, 16.89, +2.7, left the framework
Ga Ga Ga Na Ga Li Na Li Na In Ga In Na Ga In In Na In Na Na Li Li In Ga Na In Ga Na In Li Li Li Li Ga In Li, ×1, 16.95, +1.6
Ga Ga In Na Ga Li Na Li Na In Ga In Na Ga In In Na Ga Na Na Li Li In Ga Na In In Na In Li Li Li Li Ga Ga Li, ×1, 16.92, +1.3
Ga In In Na Ga Li Na Li Na In Ga In Li Ga Ga In Na Ga Na Na Na Li In Ga Na In Ga Na In Li Li Li Li Ga In Li, ×1, 16.91, +2.5, left the framework
Ga Ga In Na Ga Li Na Li Na In Ga In Na Ga Ga In Na Ga Na Na Li Li In Ga Na In In Na In Li Li Li Li Ga In Li, ×1, 16.95, +1.6
Ga In In Na Ga Li Na Li Na In Ga In Li Ga In In Na Ga Na Na Na Li In Ga Na In Ga Na In Li Li Li Li Ga Ga Li, ×1, 16.89, +2.7, left the framework
In Ga Ga Na Ga Li Na Li Na In Ga Ga Na Ga In In Na Ga Na Na Li Li In Ga Na In In Na In Li Li Li Li Ga In Li, ×1, 16.94, +3.1
Ga In Ga Na In Li Na Li Na In Ga In Na Ga Ga In Na Ga Na Na Li Li In Ga Na In In Na In Li Li Li Li Ga Ga Li, ×1, 16.94, +3.2
In Ga Ga Na Ga Li Na Li Na Ga Ga In Na Ga In In Na In Na Na Li Li In Ga Na In In Na In Li Li Li Li Ga Ga Li, ×1, 16.92, +2.6
Ga In Ga Na In Li Na Li Na In Ga In Na Ga Ga In Na In Na Na Li Li In Ga Na In Ga Na In Li Li Li Li Ga Ga Li, ×1, 16.94, +3.1
Ga In Ga Na Ga Li Na Li Na In Ga In Na Ga In In Na Ga Na Na Li Li In Ga Na In In Na Ga Li Li Li Li Ga In Li, ×1, 16.94, +3.1
Ga Ga In Na In Li Na Li Na In Ga In Li Ga Ga In Na Ga Na Na Na Li In Ga Na In Ga Na In Li Li Li Li Ga In Li, ×1, 16.91, +2.5, left the framework
Ga Ga Ga Na Ga Li Na Li Na In Ga In Na Ga In In Na Ga Na Na Li Li In Ga Na In In Na In Li Li Li Li Ga In Li, ×1, 16.93, +1.1
Ga Ga Ga Na In Li Na Li Na In Ga In Li Ga Ga In Na In Na Na Na Li In Ga Na In In Na In Li Li Li Li Ga Ga Li, ×1, 16.87, +2.5
Ga Ga Ga Na Ga Li Na Li Na Ga Ga In Li Ga In In Na In Na Na Li Li In Ga Na In In Na In Li Li Na Li Ga In Li, ×1, 16.88, +2.7, left the framework
Ga Ga Ga Na Ga Li Na Li Na In Ga In Na Ga In In Na In Na Na Li Li In Ga Na In In Na Ga Li Li Li Li Ga In Li, ×1, 16.93, +2.1
Ga In Ga Na In Li Na Li Na In Ga In Li Ga Ga In Na Ga Na Na Na Li In Ga Na In In Na In Li Li Li Li Ga Ga Li, ×1, 16.89, +2.8, left the framework
Ga In In Na Ga Li Na Li Na In Ga In Na Ga In In Na Ga Na Na Li Li In Ga Na In Ga Na In Li Li Li Li Ga Ga Li, ×1, 16.94, +2.8
Ga Ga Ga Na Ga Li Na Li Na In Ga In Na Ga In In Na In Na Na Li Li In Ga Na Ga In Na In Li Li Li Li Ga In Li, ×1, 16.94, +2.4
Ga In Ga Na Ga Li Na Li Na In Ga In Na Ga Ga In Na In Na Na Li Li In Ga Na In In Na In Li Li Li Li Ga Ga Li, ×1, 16.93, +2.4
Ga In Ga Na In Li Na Li Na In Ga In Li Ga Ga In Na Ga Na Na Na Li In Ga Na In Ga Na In Li Li Li Li Ga In Li, ×1, 16.91, +2.5, left the framework
Ga Ga Ga Na In Li Na Li Na In Ga In Na Ga In In Na Ga Na Na Li Li In Ga Na In In Na In Li Li Li Li Ga Ga Li, ×1, 16.92, +3.1
Ga In Ga Na Ga Li Na Li Na In Ga In Na Ga In In Na In Na Na Li Li In Ga Na In Ga Na In Li Li Li Li Ga Ga Li, ×1, 16.94, +2.7
Ga In Ga Na Ga Li Na Li Na In Ga In Na Ga Ga In Na In Na Na Li Li In Ga Na In Ga Na In Li Li Li Li Ga In Li, ×1, 16.96, +2.7
Ga Ga Ga Na In Li Na Li Na In Ga In Na Ga Ga In Na Ga Na Na Li Li In Ga Na In In Na In Li Li Li Li Ga In Li, ×1, 16.95, +2.3
Ga Ga Ga Na Ga Li Na Li Na In Ga In Li Ga Ga In Na Ga Na Na Na Li In In Na In In Na In Li Li Li Li Ga In Li, ×1, 16.91, +3.0, left the framework
Ga In In Na Ga Li Na Li Na In Ga In Na Ga Ga In Na Ga Na Na Li Li In Ga Na In In Na In Li Li Li Li Ga Ga Li, ×1, 16.94, +2.8
Ga Ga In Na Ga Li Na Li Na In Ga In Li Ga In In Na Ga Na Na Na Li In Ga Na In Ga Na In Li Li Li Li Ga In Li, ×1, 16.90, +2.2, left the framework
Ga In Ga Na Ga Li Na Li Na In Ga In Li Ga In In Na Ga Na Na Na Li In Ga Na In In Na In Li Li Li Li Ga Ga Li, ×1, 16.88, +2.2, left the framework
Ga Ga Ga Na In Li Na Li Na In Ga In Na Ga In In Na In Na Na Li Li In Ga Na Ga In Na In Li Li Li Li Ga Ga Li, ×1, 16.92, +3.2
Ga Ga Ga Na In Li Na Li Na In Ga In Na Ga Ga In Na In Na Na Li Li In Ga Na In In Na Ga Li Li Li Li Ga In Li, ×1, 16.92, +2.3
Ga Ga Ga Na In Li Na Li Na In Ga In Li Ga Ga In Na In Na Na Na Li In Ga Na In Ga Na In Li Li Li Li Ga In Li, ×1, 16.90, +2.1, left the framework
Ga In Ga Na Ga Li Na Li Na In Ga In Li Ga Ga In Na Ga Na Na Na Li In Ga Na In In Na In Li Li Li Li Ga In Li, ×1, 16.91, +2.3, left the framework
Ga In In Na In Li Na Li Na In Ga In Li Ga Ga In Na Ga Na Na Na Li In Ga Na In In Na Ga Li Li Li Li Ga Ga Li, ×1, 16.88, +3.1, left the framework
Ga Ga In Na Ga Li Na Li Na In Ga In Na Ga In In Na Ga Na Na Li Li In Ga Na In Ga Na In Li Li Li Li Ga In Li, ×1, 16.95, +1.8
Ga In In Na Ga Li Na Li Na In Ga In Li Ga Ga In Na Ga Na Na Na Li In Ga Na In In Na In Li Li Li Li Ga Ga Li, ×1, 16.90, +3.0, left the framework
Ga Ga Ga Na In Li Na Li Na In Ga In Li Ga Ga In Na Ga Na Na Na Li In Ga Na In In Na In Li Li Li Li Ga In Li, ×1, 16.89, +2.3, left the framework
Ga Ga Ga Na Ga Li Na Li Na In Ga In Na Ga In In Na In Na Na Li Li In Ga Na In In Na In Li Li Li Li Ga Ga Li, ×1, 16.91, +1.0
Ga Ga In Na In Li Na Li Na In Ga In Li Ga Ga In Na In Na Na Na Li In Ga Na In Ga Na In Li Li Li Li Ga Ga Li, ×1, 16.89, +2.6, left the framework
Ga In Ga Na Ga Li Na Li Na In Ga In Li Ga In In Na In Na Na Na Li In Ga Na In Ga Na In Li Li Li Li Ga Ga Li, ×1, 16.89, +2.8, left the framework
Ga Ga Ga Na Ga Li Na Li Na In Ga In Na Ga Ga In Na In Na Na Li Li In Ga Na In In Na In Li Li Li Li Ga In Li, ×1, 16.94, +1.0
In Ga Ga Na Ga Li Na Li Na In Ga In Na Ga In Ga Na In Na Na Li Li In Ga Na In In Na In Li Li Li Li Ga Ga Li, ×1, 16.91, +3.2
Ga Ga In Na In Li Na Li Na In Ga In Na Ga Ga In Na Ga Na Na Li Li In Ga Na In In Na In Li Li Li Li Ga Ga Li, ×1, 16.93, +2.3
Ga In Ga Na Ga Li Na Li Na In Ga In Na Ga Ga In Na Ga Na Na Li Li In Ga Na In In Na In Li Li Li Li Ga In Li, ×1, 16.96, +2.7
Ga Ga Ga Na In Li Na Li Na In Ga In Na Ga Ga In Na In Na Na Li Li In Ga Na In Ga Na In Li Li Li Li Ga In Li, ×1, 16.95, +2.1
Ga In In Na Ga Li Na Li Na In Ga In Na Ga Ga In Na In Na Na Li Li In Ga Na In Ga Na In Li Li Li Li Ga Ga Li, ×1, 16.95, +2.9
In Ga Ga Na In Li Na Li Na Ga Ga In Na Ga Ga In Na In Na Na Li Li In Ga Na In In Na In Li Li Li Li Ga Ga Li, ×1, 16.90, +2.5
Ga In In Na In Li Na Li Na Ga Ga In Li Ga Ga In Na Ga Na Na Na Li Ga Ga Na In In Na In Li Li Li Li Ga In Li, ×1, 16.93, +2.4, left the framework
Ga In Ga Na Ga Li Na Li Na In Ga In Na Ga In In Na Ga Na Na Li Li In Ga Na In In Na In Li Li Li Li Ga Ga Li, ×1, 16.93, +2.2
Ga In In Na In Li Na Li Na In Ga In Li Ga Ga In Na Ga Na Na Na Li In Ga Na In Ga Na In Li Li Li Li Ga Ga Li, ×1, 16.91, +3.0, left the framework
Ga In Ga Na Ga Li Na Li Na In Ga Ga Na Ga Ga In Na In Na Na Li Li In Ga Na In In Na In Li Li Li Li Ga In Li, ×1, 16.95, +3.1
Ga Ga Ga Na Ga Li Na Li Li In Ga In Na Ga In In Na Ga Na Na Na Li In Ga Na In In Na In Li Li Li Li Ga In Li, ×1, 16.94, +1.1
Ga Ga Ga Na In Li Na Li Na In Ga In Na Ga Ga Ga Na In Na Na Li Li In Ga Na In In Na In Li Li Li Li Ga In Li, ×1, 16.92, +3.0
In Ga Ga Na Ga Li Na Li Na In Ga In Li Ga Ga In Na Ga Na Na Na Li In Ga Na In In Na In Li Li Li Li Ga In Li, ×1, 16.89, +3.2, left the framework
Ga Ga In Na In Li Na Li Li In Ga In Na Ga Ga In Na Ga Na Na Na Li In Ga Na In In Na Ga Li Li Li Li Ga In Li, ×1, 16.94, +2.0
Ga In Ga Na In Li Na Li Na Ga Ga In Li Ga Ga In Na In Na Na Na Li In Ga Na In In Na In Li Li Li Li Ga Ga Li, ×1, 16.89, +3.0, left the framework
Ga In Ga Na Ga Li Na Li Na In Ga Ga Na Ga In In Na In Na Na Li Li In Ga Na In In Na In Li Li Li Li Ga Ga Li, ×1, 16.93, +2.3
Ga Ga Ga Na Ga Li Na Li Na In Ga In Na Ga In In Na Na In Na Li Li In Ga Na In In Na In Li Li Li Li Ga Ga Li, ×1, 16.93, +1.8, left the framework
Ga In Ga Na In Li Na Li Na Ga Ga In Li Ga Ga In Na In Na Na Li Li Ga Ga Na In In Na In Li Li Na Li Ga In Li, ×1, 16.91, +3.0, left the framework
Ga In Ga Na Ga Li Na Li Na Ga Ga In Li Ga In In Na In Na Na Na Li In Ga Na In Ga Na In Li Li Li Li Ga In Li, ×1, 16.91, +3.1, left the framework
Ga In Ga Na Ga Li Na Li Li In Ga In Na Ga In In Na Ga Na Na Na Li In Ga Na In Ga Na In Li Li Li Li Ga In Li, ×1, 16.98, +2.9
Ga In Ga Na Ga Li Na Li Na Ga Ga In Li Ga In In Na Ga Na Na Na Li In Ga Na In In Na In Li Li Li Li Ga In Li, ×1, 16.91, +2.5, left the framework
In Ga Ga Na Ga Li Na Li Na In Ga In Na Ga Ga In Na Ga Na Na Li Li In Ga Na In In Na In Li Li Li Li Ga In Li, ×1, 16.93, +2.3
Ga Ga In Na Ga Li Na Li Na In Ga Ga Na Ga In In Na Ga Na Na Li Li In Ga Na In In Na In Li Li Li Li Ga In Li, ×1, 16.95, +2.3
Ga Ga In Na Ga Li Na Li Na Ga Ga In Na Ga In In Na In Na Na Li Li In Ga Na In In Na In Li Li Li Li Ga Ga Li, ×1, 16.93, +2.3
Ga In Ga Na In Li Na Li Na In Ga In Li Ga Ga In Na Ga Na Na Na Li Ga Ga Na In In Na In Li Li Li Li Ga In Li, ×1, 16.91, +2.8, left the framework
Ga Ga Ga Na Ga Li Na Li Li In Ga In Na Ga In In Na In Na Na Na Li In Ga Na In Ga Na In Li Li Li Li Ga In Li, ×1, 16.96, +1.7
Ga In In Na Ga Li Na Li Na In Ga Ga Na Ga Ga In Na In Na Na Li Li In Ga Na In In Na In Li Li Li Li Ga Ga Li, ×1, 16.95, +2.9
Ga Ga In Na In Li Na Li Na Ga Ga In Na Ga Ga In Na In Na Na Li Li In Ga Na In Ga Na In Li Li Li Li Ga In Li, ×1, 16.96, +3.2

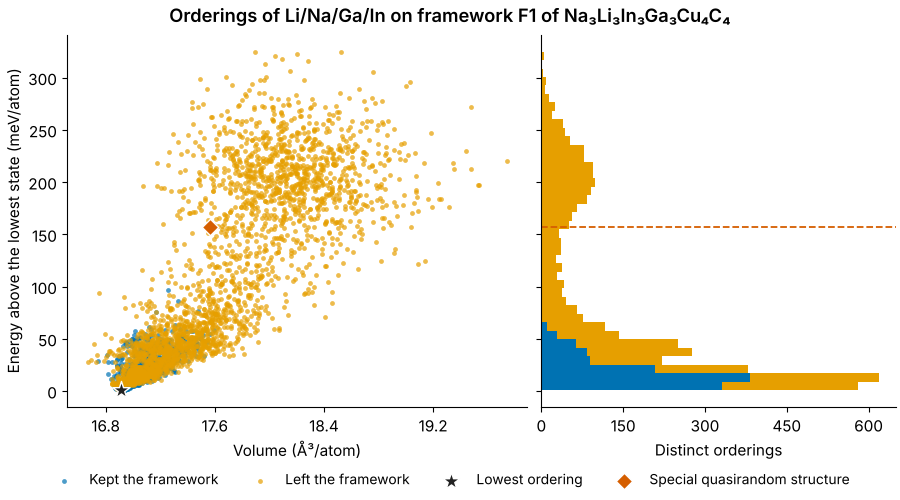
A sample of 4,061 orderings of Li/Na/Ga/In in the 60-atom cell of framework F1, weighted towards low energies, lies from +1.0 to +324.9 meV/atom once relaxed. The special quasirandom structure lies at +157.0. In 2,859 the atoms left the framework.
